# Growing a film: the amorphous limit and substrates: Cd5Bi6PbO18F6, polymorph F1

The nominal charges in Cd5Bi6PbO18F6 are Cd +2, Bi +5, Pb +2, O -2 and F -1.

Five copies of S1, of 108 atoms each, were melted in the learned potential at 2500 K, which is superheated and no melting point, and held there for 8 ps. Each liquid was relaxed as it stood, and also cooled from 1875 to 500 K at 43 K/ps and then relaxed.

To melt it, the crystal was expanded and heated in steps. The slowest element's mean square displacement in each step, as the median of the five, and then in each held liquid over its second half:
```
1200 K  0.26 Å²
1600 K  0.86 Å²
2000 K  2.87 Å²
2500 K  5.70 Å²
in the liquids: 7.3 11.7 6.5 5.7 7.9 Å²
```

Energies in meV/atom at 0 K. Strongest Bragg peak (S1 has 0.39; above 0.5 not counted as a glass, a test that a recrystallised sample would pass here). Share of the nominal anions bonded to another one.
```
melt  quench   E - E(S1)  V/V(S1)  Bragg peak  paired anions
   1  at once     +123.8     1.18        0.18           0.25
   2  at once     +122.6     1.13        0.15           0.28  not fully relaxed
   3  at once     +124.0     1.08        0.19           0.28
   4  at once     +137.6     1.17        0.21           0.28
   5  at once     +122.7     1.12        0.14           0.25
   1  cooled       +62.9     1.28        0.16           0.25
   2  cooled       +75.8     1.16        0.17           0.28
   3  cooled       +78.9     1.15        0.15           0.28
   4  cooled       +70.9     1.16        0.20           0.25
   5  cooled       +62.0     1.13        0.17           0.25
at once: 5 glasses, lowest +122.6, mean +126.1, standard deviation 6.4
cooled: 5 glasses, lowest +62.0, mean +70.1, standard deviation 7.6
```

The samples are small and were cooled in picoseconds, so a real amorphous film would lie lower, and the limit is an upper bound. The standard deviation is between melts, and leaves out the error of the potential. Only lattices were compared, with nothing calculated of the interface or of reactions at it. Matches in large cells often arise by chance. The glasses have more bonds between anions than the crystal, so they aren't quite the same compound in another arrangement.

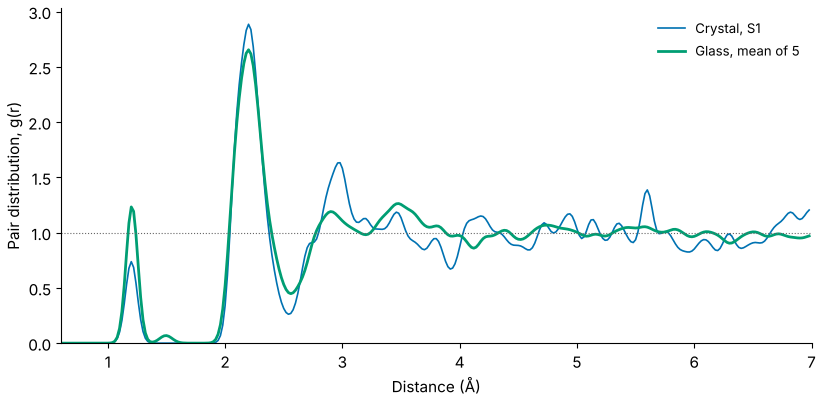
The pair distribution of all atoms in S1 and in the cooled glasses, broadened by 0.05 Å.

Each close polymorph's matches follow. Planes are indexed in the conventional cell on the first line, and a positive strain stretches the film.

```
F1: P1, a b c 5.611 7.993 12.469, angles 93.0 101.3 92.8, from DFT, at this ordering's positions with shared sites taken as one
substrate  face        film plane  cells, film:substrate  area (Å²)  film's strains (%)
KTaO3      (1 1 0)     (0 0 1)                       1:2       44.8  +2.60 -2.42
GaAs       (1 1 0)     (0 0 1)                       1:2       45.1  +2.93 -2.10
Ge         (0 0 1)     (0 1 -1)                      1:5       79.9  +0.77 -0.27
LiF        (0 0 1)     (0 1 -1)                     1:10       79.1  +0.24 -0.79
SiC        (0 0 0 1)   (0 0 1)                      2:11       90.0  +1.76 -1.25
SrTiO3     (1 1 1)     (0 1 -1)                      1:3       78.9  +1.04 -1.79
substrates that match: 11 of 29, the first 6 shown
```

```
F1-3: P1, a b c 5.545 7.961 12.589, angles 91.6 102.1 91.2, from DFT
substrate  face        film plane  cells, film:substrate  area (Å²)  film's strains (%)
KTaO3      (1 1 0)     (0 0 1)                       1:2       44.8  +2.15 -0.51
GaAs       (1 1 0)     (0 0 1)                       1:2       45.1  +2.48 -0.19
Ge         (1 1 0)     (0 0 1)                       1:2       45.2  +2.56 -0.10
SrTiO3     (1 1 0)     (0 0 1)                       1:2       43.0  -0.03 -2.63
Pt         (1 1 1)     (0 1 -1)                     1:12       80.2  +0.28 -0.05
ZnO        (0 0 0 1)   (0 1 -1)                      1:9       81.4  +1.00 +0.67
substrates that match: 13 of 29, the first 6 shown
```

```
F2: P1, a b c 5.563 7.634 12.893, angles 93.0 100.4 93.1, from DFT, at this ordering's positions with shared sites taken as one
substrate  face        film plane  cells, film:substrate  area (Å²)  film's strains (%)
Pt         (1 1 1)     (0 1 -1)                     1:12       80.2  +0.45 -0.17
SrTiO3     (1 1 1)     (0 1 -1)                      1:3       78.9  -0.36 -0.98
ZnO        (0 0 0 1)   (0 1 -1)                      1:9       81.4  +1.17 +0.54
Ge         (0 0 1)     (0 1 -1)                      1:5       79.9  +1.64 -1.68
GaAs       (0 0 1)     (0 1 -1)                      1:5       79.8  +1.56 -1.77
KTaO3      (1 1 1)     (0 1 -1)                      1:3       82.4  +1.81 +1.18
substrates that match: 7 of 29, the first 6 shown
```

Those substrates' conventional cells, in Å, as relaxed in r²SCAN+rVV10:
```
KTaO3    Pm-3m     3.982 3.982 3.982
GaAs     F-43m     5.649 5.649 5.649
Ge       Fd-3m     5.654 5.654 5.654
LiF      Fm-3m     3.977 3.977 3.977
SiC      P6_3mc    3.074 3.074 10.063
SrTiO3   Pm-3m     3.897 3.897 3.897
Pt       Fm-3m     3.929 3.929 3.929
ZnO      P6_3mc    3.231 3.231 5.201
```
